# Local structure and the atoms' vibrations: K2Ti3Al4SN8, polymorph F3

The nominal charges in K2Ti3Al4SN8 are K +1, Ti +4, Al +3, S -2 and N -3.

The phonons here are calculated in the learned interatomic potential that was used for the structure search.

Total scattering and X-ray absorption fine structure see distances between atoms, blurred by vibration. Neighbours tend to move together, so the blur is less than their separate motions would give. For two atoms joined by the unit vector d, the mean square relative displacement is σ² = d·U₁·d + d·U₂·d − 2⟨(d·u₁)(d·u₂)⟩, where U is an atom's own mean square displacement and the last term is summed over all the phonons with their phases.

Polymorph F3 is an ensemble of orderings. This covers ordering F3-1 (P1, 36 atoms) and ordering F3-4 (P1, 36 atoms), which stand for 76% and 24% of its weight at 300 K, each for itself and for any uncalculated orderings that are assigned to it.

## Ordering F3-1

The phonons are the learned potential's, from a supercell of 2952 atoms and a mesh of 20×12×2 wave vectors. Distances are those of its static structure, with no thermal expansion.

### Near contacts

Each row is a set of contacts that symmetry makes equal, in the first shell of its two elements. Two elements are listed if their shortest distance is within 1.25 times the larger of their nearest-neighbour distances. A shell ends at the widest gap in their distances that begins within 1.35 times the shortest. σ² is in Å². The last column is the share of the two atoms' separate motion at 300 K that their moving together removes.

| Pair | Length (Å) | In the primitive cell | σ² at 20 K | σ² at 100 K | σ² at 200 K | σ² at 300 K | σ² at 450 K | σ² at 600 K | Correlation |
| --- | --- | --- | --- | --- | --- | --- | --- | --- | --- |
| Al–N | 1.863 | 2 | 0.0028 | 0.0028 | 0.0028 | 0.0031 | 0.0036 | 0.0043 | 62% |
| Al–N | 1.867 | 1 | 0.0026 | 0.0026 | 0.0027 | 0.0029 | 0.0034 | 0.0040 | 57% |
| Al–N | 1.872 | 1 | 0.0027 | 0.0027 | 0.0028 | 0.0030 | 0.0035 | 0.0042 | 62% |
| Al–N | 1.873 | 1 | 0.0027 | 0.0028 | 0.0029 | 0.0031 | 0.0037 | 0.0044 | 59% |
| Al–N | 1.874 | 1 | 0.0027 | 0.0028 | 0.0029 | 0.0031 | 0.0037 | 0.0044 | 58% |
| Al–N | 1.874 | 1 | 0.0027 | 0.0027 | 0.0028 | 0.0030 | 0.0035 | 0.0042 | 60% |
| Al–N | 1.875 | 1 | 0.0027 | 0.0027 | 0.0028 | 0.0030 | 0.0035 | 0.0042 | 60% |
| Al–N | 1.877 | 1 | 0.0027 | 0.0027 | 0.0028 | 0.0030 | 0.0036 | 0.0043 | 61% |
| Al–N | 1.878 | 2 | 0.0029 | 0.0029 | 0.0032 | 0.0035 | 0.0043 | 0.0052 | 72% |
| Al–N | 1.881 | 1 | 0.0027 | 0.0027 | 0.0028 | 0.0030 | 0.0036 | 0.0043 | 55% |
| Al–N | 1.881 | 1 | 0.0027 | 0.0027 | 0.0028 | 0.0030 | 0.0035 | 0.0042 | 55% |
| Al–N | 1.882 | 1 | 0.0027 | 0.0027 | 0.0028 | 0.0030 | 0.0036 | 0.0043 | 54% |
| Al–N | 1.885 | 1 | 0.0028 | 0.0028 | 0.0029 | 0.0032 | 0.0038 | 0.0046 | 63% |
| Al–N | 1.885 | 1 | 0.0029 | 0.0029 | 0.0030 | 0.0033 | 0.0040 | 0.0048 | 60% |
| Al–N | 1.886 | 2 | 0.0027 | 0.0028 | 0.0028 | 0.0031 | 0.0036 | 0.0043 | 56% |
| Al–N | 1.887 | 1 | 0.0028 | 0.0028 | 0.0028 | 0.0031 | 0.0036 | 0.0043 | 54% |
| Al–N | 1.889 | 1 | 0.0029 | 0.0030 | 0.0032 | 0.0036 | 0.0044 | 0.0054 | 69% |
| Al–N | 1.893 | 1 | 0.0028 | 0.0028 | 0.0029 | 0.0032 | 0.0038 | 0.0045 | 55% |
| Al–N | 1.894 | 2 | 0.0028 | 0.0028 | 0.0029 | 0.0032 | 0.0038 | 0.0045 | 54% |
| Al–N | 1.895 | 2 | 0.0028 | 0.0028 | 0.0029 | 0.0032 | 0.0038 | 0.0045 | 54% |
| Al–N | 1.895 | 2 | 0.0028 | 0.0028 | 0.0029 | 0.0031 | 0.0037 | 0.0044 | 53% |
| Al–N | 1.896 | 2 | 0.0028 | 0.0028 | 0.0029 | 0.0031 | 0.0037 | 0.0045 | 53% |
| Al–N | 1.899 | 2 | 0.0029 | 0.0029 | 0.0030 | 0.0033 | 0.0039 | 0.0047 | 54% |
| K–N | 2.743 | 1 | 0.0058 | 0.0084 | 0.0132 | 0.0184 | 0.0266 | 0.0350 | 26% |
| K–N | 2.789 | 2 | 0.0054 | 0.0068 | 0.0099 | 0.0136 | 0.0194 | 0.0253 | 24% |
| K–N | 2.795 | 1 | 0.0063 | 0.0093 | 0.0147 | 0.0208 | 0.0302 | 0.0397 | 29% |
| K–N | 2.959 | 2 | 0.0066 | 0.0102 | 0.0165 | 0.0234 | 0.0342 | 0.0451 | 11% |
| K–N | 3.060 | 1 | 0.0079 | 0.0111 | 0.0177 | 0.0251 | 0.0367 | 0.0484 | 15% |
| K–N | 3.067 | 2 | 0.0076 | 0.0106 | 0.0169 | 0.0238 | 0.0347 | 0.0458 | 19% |
| K–N | 3.088 | 1 | 0.0083 | 0.0112 | 0.0177 | 0.0251 | 0.0366 | 0.0483 | 17% |
| K–N | 3.128 | 2 | 0.0077 | 0.0102 | 0.0162 | 0.0228 | 0.0332 | 0.0438 | 21% |
| Ti–N | 1.844 | 1 | 0.0021 | 0.0021 | 0.0021 | 0.0022 | 0.0026 | 0.0030 | 70% |
| Ti–N | 1.880 | 1 | 0.0022 | 0.0022 | 0.0023 | 0.0025 | 0.0030 | 0.0035 | 79% |
| Ti–N | 1.905 | 2 | 0.0023 | 0.0023 | 0.0024 | 0.0026 | 0.0031 | 0.0037 | 66% |
| Ti–N | 1.923 | 2 | 0.0025 | 0.0025 | 0.0026 | 0.0029 | 0.0035 | 0.0043 | 72% |
| Ti–N | 1.960 | 1 | 0.0033 | 0.0035 | 0.0041 | 0.0050 | 0.0066 | 0.0084 | 48% |
| Ti–N | 1.966 | 2 | 0.0035 | 0.0038 | 0.0046 | 0.0056 | 0.0076 | 0.0096 | 46% |
| Ti–N | 1.975 | 2 | 0.0035 | 0.0038 | 0.0046 | 0.0058 | 0.0078 | 0.0099 | 43% |
| Ti–N | 1.984 | 1 | 0.0035 | 0.0037 | 0.0043 | 0.0053 | 0.0071 | 0.0090 | 43% |
| Ti–N | 1.986 | 1 | 0.0026 | 0.0026 | 0.0028 | 0.0031 | 0.0038 | 0.0046 | 65% |
| Ti–N | 2.013 | 2 | 0.0047 | 0.0070 | 0.0108 | 0.0149 | 0.0215 | 0.0282 | 16% |
| Ti–N | 2.022 | 2 | 0.0051 | 0.0082 | 0.0132 | 0.0186 | 0.0270 | 0.0355 | 10% |
| Ti–N | 2.060 | 1 | 0.0042 | 0.0051 | 0.0071 | 0.0095 | 0.0134 | 0.0174 | 6% |
| Ti–N | 2.069 | 1 | 0.0043 | 0.0049 | 0.0066 | 0.0086 | 0.0120 | 0.0156 | 17% |
| Ti–N | 2.070 | 1 | 0.0044 | 0.0056 | 0.0079 | 0.0106 | 0.0150 | 0.0195 | 2% |
| Ti–N | 2.083 | 1 | 0.0043 | 0.0049 | 0.0064 | 0.0084 | 0.0116 | 0.0150 | 17% |
| Ti–N | 2.173 | 1 | 0.0038 | 0.0041 | 0.0051 | 0.0064 | 0.0087 | 0.0111 | 24% |
| Ti–N | 2.206 | 2 | 0.0067 | 0.0116 | 0.0194 | 0.0277 | 0.0406 | 0.0537 | −30% |
| Ti–N | 2.214 | 1 | 0.0041 | 0.0044 | 0.0056 | 0.0071 | 0.0098 | 0.0126 | 22% |
| Ti–N | 2.223 | 2 | 0.0065 | 0.0102 | 0.0167 | 0.0237 | 0.0346 | 0.0457 | −27% |
| Ti–N | 2.296 | 2 | 0.0050 | 0.0057 | 0.0078 | 0.0104 | 0.0146 | 0.0190 | 11% |
| Ti–N | 2.304 | 2 | 0.0051 | 0.0058 | 0.0080 | 0.0107 | 0.0150 | 0.0196 | 9% |
| Al–S | 2.296 | 1 | 0.0031 | 0.0037 | 0.0048 | 0.0062 | 0.0086 | 0.0111 | 65% |
| K–Al | 3.174 | 1 | 0.0053 | 0.0071 | 0.0114 | 0.0162 | 0.0236 | 0.0312 | 50% |
| K–Al | 3.408 | 2 | 0.0046 | 0.0065 | 0.0103 | 0.0145 | 0.0211 | 0.0279 | 24% |
| K–Al | 3.578 | 2 | 0.0053 | 0.0083 | 0.0138 | 0.0198 | 0.0291 | 0.0384 | 25% |
| K–Al | 3.602 | 2 | 0.0054 | 0.0087 | 0.0147 | 0.0211 | 0.0310 | 0.0410 | 29% |
| K–S | 2.971 | 2 | 0.0048 | 0.0073 | 0.0118 | 0.0169 | 0.0247 | 0.0327 | 57% |
| K–S | 3.062 | 2 | 0.0046 | 0.0056 | 0.0085 | 0.0118 | 0.0171 | 0.0225 | 32% |
| K–S | 3.090 | 2 | 0.0051 | 0.0063 | 0.0096 | 0.0135 | 0.0196 | 0.0258 | 41% |
| K–S | 3.094 | 2 | 0.0052 | 0.0065 | 0.0101 | 0.0143 | 0.0208 | 0.0275 | 40% |
| K–S | 3.095 | 2 | 0.0056 | 0.0086 | 0.0142 | 0.0204 | 0.0300 | 0.0397 | 61% |
| K–S | 3.096 | 2 | 0.0058 | 0.0092 | 0.0156 | 0.0225 | 0.0331 | 0.0438 | 56% |
| Ti–S | 2.302 | 1 | 0.0023 | 0.0025 | 0.0029 | 0.0037 | 0.0049 | 0.0063 | 77% |
| K–K | 3.143 | 1 | 0.0053 | 0.0069 | 0.0110 | 0.0157 | 0.0229 | 0.0303 | 32% |
| K–K | 3.143 | 1 | 0.0057 | 0.0087 | 0.0146 | 0.0210 | 0.0310 | 0.0411 | 45% |
| K–K | 3.143 | 1 | 0.0053 | 0.0066 | 0.0105 | 0.0149 | 0.0218 | 0.0287 | 35% |
| K–K | 3.143 | 1 | 0.0057 | 0.0088 | 0.0148 | 0.0214 | 0.0315 | 0.0417 | 42% |
| K–K | 3.927 | 1 | 0.0082 | 0.0172 | 0.0315 | 0.0464 | 0.0691 | 0.0918 | 9% |
| K–K | 3.979 | 1 | 0.0083 | 0.0176 | 0.0323 | 0.0477 | 0.0710 | 0.0944 | 6% |
| K–K | 4.005 | 1 | 0.0070 | 0.0114 | 0.0200 | 0.0292 | 0.0433 | 0.0574 | 22% |
| K–K | 4.024 | 1 | 0.0072 | 0.0119 | 0.0209 | 0.0305 | 0.0452 | 0.0600 | 25% |
| K–Ti | 3.142 | 1 | 0.0042 | 0.0055 | 0.0088 | 0.0125 | 0.0182 | 0.0240 | 50% |
| K–Ti | 3.435 | 1 | 0.0044 | 0.0064 | 0.0104 | 0.0148 | 0.0218 | 0.0288 | 33% |
| K–Ti | 3.470 | 1 | 0.0051 | 0.0093 | 0.0164 | 0.0239 | 0.0353 | 0.0469 | 23% |
| K–Ti | 3.490 | 2 | 0.0039 | 0.0049 | 0.0075 | 0.0106 | 0.0154 | 0.0203 | 27% |
| K–Ti | 3.605 | 2 | 0.0044 | 0.0062 | 0.0102 | 0.0145 | 0.0213 | 0.0281 | 29% |
| K–Ti | 3.608 | 2 | 0.0044 | 0.0059 | 0.0096 | 0.0136 | 0.0199 | 0.0263 | 27% |

Where a shell is narrow, a measurement sees its thermal σ² and the static variance of its lengths added together. By kind, and split at any gap of over 0.2 Å, these are:

| Pair | Contacts in the primitive cell | Mean length (Å) | Static variance (Å²) | Thermal σ² at 20 K (Å²) | At 300 K | Range of lengths (Å) | Range of σ² at 300 K |
| --- | --- | --- | --- | --- | --- | --- | --- |
| Al–N | 31 | 1.884 | 0.0001 | 0.0028 | 0.0031 | 1.863 to 1.899 | 0.0029 to 0.0036 |
| K–N | 12 | 2.964 | 0.0199 | 0.0069 | 0.0214 | 2.743 to 3.128 | 0.0136 to 0.0251 |
| Ti–N | 31 | 2.064 | 0.0190 | 0.0042 | 0.0102 | 1.844 to 2.304 | 0.0022 to 0.0277 |
| Al–S | 1 | 2.296 | 0.0000 | 0.0031 | 0.0062 | 2.296 to 2.296 | 0.0062 to 0.0062 |
| K–Al from 3.17 Å | 1 | 3.174 | 0.0000 | 0.0053 | 0.0162 | 3.174 to 3.174 | 0.0162 to 0.0162 |
| K–Al from 3.41 Å | 6 | 3.529 | 0.0075 | 0.0051 | 0.0185 | 3.408 to 3.602 | 0.0145 to 0.0211 |
| K–S | 12 | 3.068 | 0.0020 | 0.0052 | 0.0166 | 2.971 to 3.096 | 0.0118 to 0.0225 |
| Ti–S | 1 | 2.302 | 0.0000 | 0.0023 | 0.0037 | 2.302 to 2.302 | 0.0037 to 0.0037 |
| K–K from 3.14 Å | 4 | 3.143 | 0.0000 | 0.0055 | 0.0182 | 3.143 to 3.143 | 0.0149 to 0.0214 |
| K–K from 3.93 Å | 4 | 3.984 | 0.0013 | 0.0077 | 0.0385 | 3.927 to 4.024 | 0.0292 to 0.0477 |
| K–Ti from 3.14 Å | 1 | 3.142 | 0.0000 | 0.0042 | 0.0125 | 3.142 to 3.142 | 0.0125 to 0.0125 |
| K–Ti from 3.44 Å | 8 | 3.539 | 0.0048 | 0.0044 | 0.0145 | 3.435 to 3.608 | 0.0106 to 0.0239 |

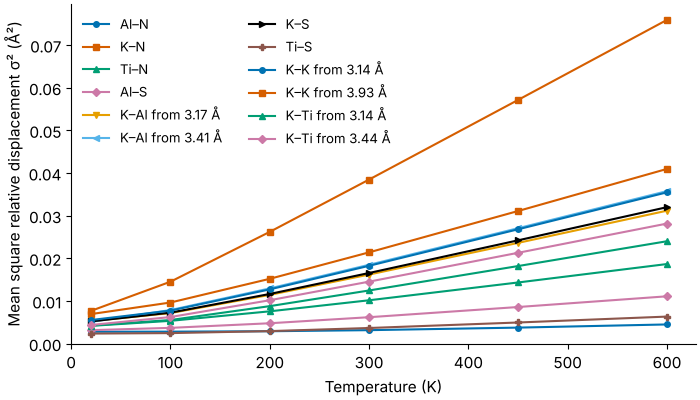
The mean σ² of each kind of near contact in ordering F3-1. A stiff bond has a small value that rises slowly.

### Pair distribution

Every pair within 13.5 Å adds a Gaussian of variance σ² at its distance. With ρᵢⱼ(r) the pairs of two elements per Å and per atom, each counted from both of its atoms, ρ the atoms per Å³ and w an element's weight, G(r) = Σ wᵢ·wⱼ·ρᵢⱼ(r)/(⟨w⟩²·r) − 4πr·ρ. Here ρ = 1/13.740. For X-rays w is taken as the atomic number, and for neutrons it is the natural element's scattering length in pymatgen's table. That length is negative for Ti, whose pairs with the other elements give negative peaks. At 300 K, in 1/Å²:

| r (Å) | X-rays | neutrons |
| --- | --- | --- |
| 1.20 | −1.10 | −1.10 |
| 1.30 | −1.19 | −1.19 |
| 1.40 | −1.28 | −1.28 |
| 1.50 | −1.37 | −1.37 |
| 1.60 | −1.46 | −1.47 |
| 1.70 | −1.51 | −1.54 |
| 1.80 | 0.13 | 0.68 |
| 1.90 | 3.86 | 3.42 |
| 2.00 | 0.60 | −3.57 |
| 2.10 | −0.66 | −3.64 |
| 2.20 | −0.86 | −3.36 |
| 2.30 | −0.89 | −3.10 |
| 2.40 | −1.69 | −2.66 |
| 2.50 | −2.16 | −2.37 |
| 2.60 | −2.26 | −2.19 |
| 2.70 | −2.13 | −1.19 |
| 2.80 | −1.69 | 1.69 |
| 2.90 | −0.57 | 3.44 |
| 3.00 | 5.24 | 14.30 |
| 3.10 | 10.36 | 22.37 |
| 3.20 | 4.57 | 7.03 |
| 3.30 | 0.48 | −1.75 |
| 3.40 | −0.23 | −2.89 |
| 3.50 | 0.43 | −1.37 |
| 3.60 | 1.96 | 0.80 |
| 3.70 | 0.85 | −1.65 |
| 3.80 | −1.25 | −4.54 |
| 3.90 | −2.05 | −4.62 |
| 4.00 | −2.68 | −3.61 |
| 4.10 | −2.90 | −1.83 |
| 4.20 | −2.38 | 0.51 |
| 4.30 | −0.78 | 3.50 |
| 4.40 | 0.43 | 4.45 |
| 4.50 | −0.71 | −0.84 |
| 4.60 | −0.67 | −3.82 |
| 4.70 | 1.51 | −2.14 |
| 4.80 | 1.25 | −2.92 |
| 4.90 | −1.07 | −4.55 |
| 5.00 | −2.10 | −3.76 |
| 5.10 | −1.91 | −1.24 |
| 5.20 | 0.21 | 5.53 |
| 5.30 | 3.66 | 13.15 |
| 5.40 | 4.29 | 11.26 |
| 5.50 | 1.76 | 2.79 |
| 5.60 | 0.55 | 0.66 |
| 5.70 | 0.01 | 0.74 |
| 5.80 | −0.76 | 0.97 |
| 5.90 | −1.12 | 1.17 |
| 6.00 | −1.49 | −1.08 |
| 6.10 | 0.06 | 1.77 |
| 6.20 | 1.07 | 2.20 |
| 6.30 | 1.48 | 0.18 |
| 6.40 | 1.66 | −1.07 |
| 6.50 | 1.38 | −2.11 |
| 6.60 | −0.20 | −2.93 |
| 6.70 | −1.55 | −1.69 |
| 6.80 | −1.23 | 1.03 |
| 6.90 | −0.44 | 2.40 |
| 7.00 | −0.11 | 0.51 |
| 7.10 | −0.48 | −2.50 |
| 7.20 | −0.46 | −1.88 |
| 7.30 | −0.51 | 0.15 |
| 7.40 | −1.15 | 0.35 |
| 7.50 | −1.48 | −0.43 |
| 7.60 | −0.72 | −0.81 |
| 7.70 | −0.26 | −0.64 |
| 7.80 | −1.02 | 0.38 |
| 7.90 | −1.02 | 2.29 |
| 8.00 | 0.69 | 5.62 |

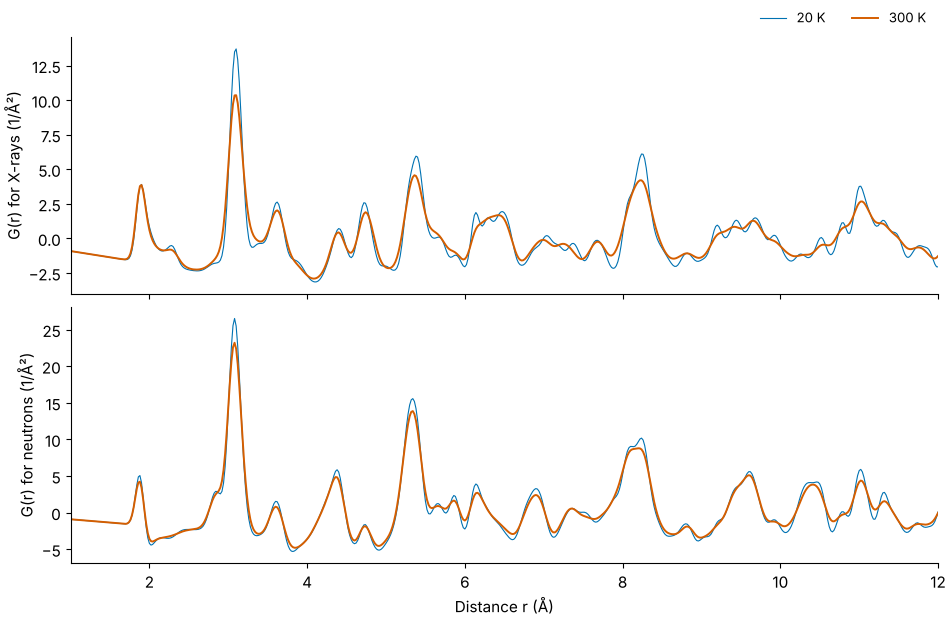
The reduced pair distribution function of ordering F3-1 at 20 and 300 K, weighted for X-rays and for neutrons. The peaks' widths come from harmonic vibration alone, with no instrument's blur.

### Kinetic energies and isotopes

An atom's kinetic energy K is half of its share of every mode's energy, and its mean force constant is its mass times its mean square angular frequency. K exceeds the classical 3kT/2 by an amount that, when hot, goes as the force constant over the mass, so among one element's sites the stiffest draws the heavy isotopes most. Modes too soft to count elsewhere are given their classical energy here. For a nominal isotope one unit heavier than the element's mean mass m, whether or not it has one, ln β = (K/kT − 3/2)/(m + 1), to first order in the mass. For the first site below at 300 K that is (56.936/25.852 − 1.5)/(14.01 + 1) = 46.80×10⁻³. Between two phases at equilibrium the difference of their 1000 ln β is the vibrational part of the fractionation, per thousand. In the heaviest elements the nucleus's size matters more.

| Element | Atoms | Nearest neighbour (Å) | K at 20 K (meV) | K at 300 K | K at 600 K | Force constant (N/m) | 1000 ln β at 300 K | At 600 K |
| --- | --- | --- | --- | --- | --- | --- | --- | --- |
| N | 1 | 1.960 | 46.957 | 56.936 | 87.409 | 226 | 46.80 | 12.70 |
| N | 1 | 2.060 | 43.782 | 54.873 | 86.234 | 198 | 41.49 | 11.18 |
| N | 1 | 1.873 | 49.047 | 58.573 | 88.429 | 250 | 51.02 | 14.01 |
| N | 1 | 1.875 | 58.658 | 65.813 | 92.745 | 353 | 69.68 | 19.57 |
| N | 1 | 1.877 | 58.738 | 65.884 | 92.795 | 354 | 69.87 | 19.64 |
| N | 1 | 1.867 | 59.090 | 66.224 | 93.008 | 360 | 70.74 | 19.91 |
| N | 1 | 1.844 | 53.175 | 62.573 | 90.987 | 313 | 61.33 | 17.31 |
| N | 1 | 1.889 | 47.960 | 59.019 | 88.839 | 262 | 52.17 | 14.54 |
| N | 1 | 1.975 | 46.674 | 56.664 | 87.242 | 222 | 46.10 | 12.48 |
| N | 1 | 2.070 | 43.641 | 54.739 | 86.150 | 196 | 41.14 | 11.08 |
| N | 1 | 1.874 | 49.226 | 58.691 | 88.496 | 252 | 51.33 | 14.10 |
| N | 1 | 1.874 | 58.703 | 65.848 | 92.767 | 354 | 69.77 | 19.60 |
| N | 1 | 1.872 | 58.607 | 65.782 | 92.733 | 353 | 69.60 | 19.56 |
| N | 1 | 1.893 | 56.377 | 64.004 | 91.627 | 326 | 65.02 | 18.14 |
| N | 1 | 1.885 | 51.289 | 60.996 | 89.984 | 289 | 57.27 | 16.02 |
| N | 1 | 1.878 | 49.932 | 60.496 | 89.751 | 284 | 55.98 | 15.72 |
| Al | 1 | 1.873 | 39.903 | 52.954 | 85.239 | 339 | 19.60 | 5.31 |
| Al | 1 | 1.875 | 40.944 | 53.646 | 85.640 | 357 | 20.55 | 5.59 |
| Al | 1 | 1.877 | 40.685 | 53.507 | 85.562 | 354 | 20.36 | 5.53 |
| Al | 1 | 1.863 | 40.102 | 53.330 | 85.471 | 350 | 20.12 | 5.47 |
| Al | 1 | 1.878 | 36.087 | 50.689 | 83.936 | 280 | 16.47 | 4.41 |
| Al | 1 | 1.874 | 39.937 | 52.981 | 85.254 | 340 | 19.63 | 5.32 |
| Al | 1 | 1.874 | 40.998 | 53.684 | 85.663 | 358 | 20.61 | 5.60 |
| Al | 1 | 1.867 | 40.598 | 53.448 | 85.529 | 352 | 20.28 | 5.51 |
| S | 1 | 2.296 | 20.592 | 42.961 | 79.703 | 110 | 4.89 | 1.26 |
| S | 1 | 2.302 | 20.908 | 43.111 | 79.789 | 115 | 5.07 | 1.31 |
| K | 1 | 3.088 | 13.324 | 40.469 | 78.411 | 53 | 1.63 | 0.41 |
| K | 1 | 2.795 | 12.064 | 40.273 | 78.312 | 47 | 1.44 | 0.36 |
| K | 1 | 2.743 | 12.748 | 40.413 | 78.383 | 51 | 1.58 | 0.40 |
| K | 1 | 3.060 | 13.390 | 40.461 | 78.406 | 53 | 1.62 | 0.41 |
| Ti | 1 | 1.960 | 24.789 | 44.997 | 80.823 | 253 | 4.92 | 1.29 |
| Ti | 1 | 2.013 | 22.270 | 44.051 | 80.310 | 212 | 4.17 | 1.09 |
| Ti | 1 | 1.966 | 25.169 | 45.143 | 80.898 | 258 | 5.04 | 1.32 |
| Ti | 1 | 2.022 | 21.957 | 43.941 | 80.251 | 208 | 4.09 | 1.07 |
| Ti | 1 | 1.844 | 33.693 | 50.179 | 83.780 | 489 | 9.02 | 2.46 |
| Ti | 1 | 1.880 | 31.454 | 48.701 | 82.889 | 416 | 7.86 | 2.11 |

## Ordering F3-4

The phonons are the learned potential's, from a supercell of 2952 atoms and a mesh of 20×12×2 wave vectors. Distances are those of its static structure, with no thermal expansion.

### Near contacts

Each row is a set of contacts that symmetry makes equal, in the first shell of its two elements. Two elements are listed if their shortest distance is within 1.25 times the larger of their nearest-neighbour distances. A shell ends at the widest gap in their distances that begins within 1.35 times the shortest. σ² is in Å². The last column is the share of the two atoms' separate motion at 300 K that their moving together removes.

| Pair | Length (Å) | In the primitive cell | σ² at 20 K | σ² at 100 K | σ² at 200 K | σ² at 300 K | σ² at 450 K | σ² at 600 K | Correlation |
| --- | --- | --- | --- | --- | --- | --- | --- | --- | --- |
| Al–N | 1.869 | 1 | 0.0027 | 0.0027 | 0.0028 | 0.0030 | 0.0035 | 0.0041 | 60% |
| Al–N | 1.873 | 1 | 0.0028 | 0.0028 | 0.0029 | 0.0032 | 0.0038 | 0.0045 | 62% |
| Al–N | 1.873 | 1 | 0.0027 | 0.0027 | 0.0028 | 0.0031 | 0.0036 | 0.0043 | 57% |
| Al–N | 1.873 | 1 | 0.0027 | 0.0027 | 0.0028 | 0.0030 | 0.0035 | 0.0041 | 57% |
| Al–N | 1.874 | 1 | 0.0027 | 0.0027 | 0.0028 | 0.0031 | 0.0036 | 0.0044 | 57% |
| Al–N | 1.874 | 1 | 0.0027 | 0.0027 | 0.0028 | 0.0030 | 0.0035 | 0.0042 | 59% |
| Al–N | 1.875 | 1 | 0.0027 | 0.0027 | 0.0028 | 0.0030 | 0.0035 | 0.0042 | 58% |
| Al–N | 1.879 | 1 | 0.0027 | 0.0027 | 0.0028 | 0.0031 | 0.0036 | 0.0043 | 60% |
| Al–N | 1.879 | 2 | 0.0028 | 0.0028 | 0.0029 | 0.0032 | 0.0038 | 0.0046 | 60% |
| Al–N | 1.881 | 1 | 0.0027 | 0.0027 | 0.0028 | 0.0030 | 0.0036 | 0.0043 | 55% |
| Al–N | 1.881 | 1 | 0.0027 | 0.0027 | 0.0028 | 0.0030 | 0.0036 | 0.0043 | 54% |
| Al–N | 1.883 | 1 | 0.0027 | 0.0027 | 0.0028 | 0.0030 | 0.0036 | 0.0043 | 54% |
| Al–N | 1.884 | 1 | 0.0027 | 0.0027 | 0.0028 | 0.0030 | 0.0036 | 0.0043 | 54% |
| Al–N | 1.888 | 1 | 0.0028 | 0.0028 | 0.0029 | 0.0031 | 0.0037 | 0.0044 | 55% |
| Al–N | 1.888 | 2 | 0.0029 | 0.0030 | 0.0033 | 0.0037 | 0.0045 | 0.0055 | 73% |
| Al–N | 1.890 | 2 | 0.0028 | 0.0028 | 0.0029 | 0.0031 | 0.0037 | 0.0044 | 55% |
| Al–N | 1.893 | 2 | 0.0028 | 0.0028 | 0.0029 | 0.0031 | 0.0037 | 0.0045 | 54% |
| Al–N | 1.895 | 2 | 0.0028 | 0.0028 | 0.0029 | 0.0032 | 0.0038 | 0.0045 | 54% |
| Al–N | 1.895 | 2 | 0.0028 | 0.0028 | 0.0029 | 0.0031 | 0.0037 | 0.0045 | 53% |
| Al–N | 1.895 | 2 | 0.0028 | 0.0028 | 0.0029 | 0.0031 | 0.0037 | 0.0045 | 53% |
| Al–N | 1.896 | 2 | 0.0029 | 0.0029 | 0.0030 | 0.0032 | 0.0038 | 0.0046 | 54% |
| Al–N | 1.899 | 1 | 0.0030 | 0.0031 | 0.0033 | 0.0038 | 0.0046 | 0.0057 | 69% |
| Al–N | 1.907 | 1 | 0.0030 | 0.0030 | 0.0031 | 0.0035 | 0.0042 | 0.0051 | 61% |
| K–N | 2.742 | 1 | 0.0059 | 0.0087 | 0.0137 | 0.0192 | 0.0279 | 0.0367 | 26% |
| K–N | 2.787 | 2 | 0.0055 | 0.0074 | 0.0110 | 0.0152 | 0.0219 | 0.0287 | 23% |
| K–N | 2.904 | 2 | 0.0060 | 0.0081 | 0.0123 | 0.0171 | 0.0246 | 0.0324 | 15% |
| K–N | 3.030 | 1 | 0.0088 | 0.0188 | 0.0337 | 0.0492 | 0.0728 | 0.0966 | 6% |
| K–N | 3.032 | 1 | 0.0079 | 0.0103 | 0.0160 | 0.0225 | 0.0327 | 0.0431 | 22% |
| K–N | 3.059 | 2 | 0.0072 | 0.0093 | 0.0144 | 0.0201 | 0.0292 | 0.0384 | 24% |
| K–N | 3.135 | 2 | 0.0081 | 0.0119 | 0.0195 | 0.0278 | 0.0407 | 0.0538 | 18% |
| K–N | 3.148 | 1 | 0.0082 | 0.0118 | 0.0191 | 0.0272 | 0.0397 | 0.0525 | 15% |
| Ti–N | 1.860 | 1 | 0.0021 | 0.0021 | 0.0022 | 0.0023 | 0.0027 | 0.0032 | 69% |
| Ti–N | 1.871 | 1 | 0.0022 | 0.0022 | 0.0023 | 0.0025 | 0.0029 | 0.0035 | 80% |
| Ti–N | 1.891 | 2 | 0.0023 | 0.0023 | 0.0023 | 0.0025 | 0.0030 | 0.0035 | 67% |
| Ti–N | 1.918 | 2 | 0.0024 | 0.0025 | 0.0026 | 0.0029 | 0.0035 | 0.0043 | 73% |
| Ti–N | 1.961 | 1 | 0.0033 | 0.0035 | 0.0040 | 0.0049 | 0.0064 | 0.0081 | 44% |
| Ti–N | 1.966 | 2 | 0.0035 | 0.0037 | 0.0043 | 0.0052 | 0.0069 | 0.0088 | 46% |
| Ti–N | 1.968 | 1 | 0.0025 | 0.0025 | 0.0026 | 0.0029 | 0.0035 | 0.0042 | 65% |
| Ti–N | 1.975 | 2 | 0.0035 | 0.0037 | 0.0044 | 0.0054 | 0.0071 | 0.0091 | 44% |
| Ti–N | 1.984 | 1 | 0.0035 | 0.0036 | 0.0042 | 0.0051 | 0.0067 | 0.0085 | 40% |
| Ti–N | 2.013 | 2 | 0.0043 | 0.0052 | 0.0073 | 0.0097 | 0.0136 | 0.0177 | 23% |
| Ti–N | 2.021 | 2 | 0.0046 | 0.0058 | 0.0083 | 0.0112 | 0.0159 | 0.0208 | 19% |
| Ti–N | 2.060 | 1 | 0.0040 | 0.0045 | 0.0059 | 0.0076 | 0.0105 | 0.0135 | 17% |
| Ti–N | 2.069 | 1 | 0.0043 | 0.0048 | 0.0063 | 0.0083 | 0.0115 | 0.0148 | 17% |
| Ti–N | 2.069 | 1 | 0.0042 | 0.0048 | 0.0064 | 0.0083 | 0.0116 | 0.0149 | 14% |
| Ti–N | 2.082 | 1 | 0.0043 | 0.0048 | 0.0062 | 0.0080 | 0.0111 | 0.0143 | 17% |
| Ti–N | 2.171 | 1 | 0.0038 | 0.0040 | 0.0049 | 0.0061 | 0.0083 | 0.0105 | 22% |
| Ti–N | 2.207 | 2 | 0.0060 | 0.0081 | 0.0124 | 0.0173 | 0.0250 | 0.0329 | −17% |
| Ti–N | 2.212 | 1 | 0.0041 | 0.0043 | 0.0054 | 0.0068 | 0.0093 | 0.0119 | 18% |
| Ti–N | 2.223 | 2 | 0.0059 | 0.0076 | 0.0115 | 0.0159 | 0.0229 | 0.0301 | −15% |
| Ti–N | 2.296 | 2 | 0.0050 | 0.0056 | 0.0074 | 0.0099 | 0.0138 | 0.0180 | 7% |
| Ti–N | 2.304 | 2 | 0.0051 | 0.0057 | 0.0077 | 0.0102 | 0.0143 | 0.0187 | 6% |
| Al–S | 2.261 | 1 | 0.0029 | 0.0034 | 0.0043 | 0.0055 | 0.0076 | 0.0097 | 69% |
| K–Al | 3.131 | 1 | 0.0048 | 0.0062 | 0.0096 | 0.0135 | 0.0196 | 0.0258 | 54% |
| K–Al | 3.300 | 1 | 0.0053 | 0.0099 | 0.0172 | 0.0249 | 0.0366 | 0.0485 | 24% |
| K–Al | 3.612 | 2 | 0.0053 | 0.0082 | 0.0137 | 0.0195 | 0.0287 | 0.0379 | 31% |
| K–Al | 3.629 | 2 | 0.0053 | 0.0083 | 0.0137 | 0.0196 | 0.0288 | 0.0380 | 37% |
| K–S | 2.988 | 2 | 0.0045 | 0.0053 | 0.0079 | 0.0109 | 0.0157 | 0.0207 | 40% |
| K–S | 3.045 | 2 | 0.0050 | 0.0081 | 0.0135 | 0.0193 | 0.0284 | 0.0376 | 44% |
| K–S | 3.081 | 2 | 0.0054 | 0.0077 | 0.0126 | 0.0180 | 0.0264 | 0.0349 | 65% |
| K–S | 3.084 | 2 | 0.0055 | 0.0083 | 0.0137 | 0.0196 | 0.0288 | 0.0381 | 61% |
| K–S | 3.099 | 2 | 0.0052 | 0.0065 | 0.0100 | 0.0141 | 0.0205 | 0.0271 | 42% |
| K–S | 3.105 | 2 | 0.0054 | 0.0069 | 0.0108 | 0.0152 | 0.0222 | 0.0293 | 41% |
| Ti–S | 2.330 | 1 | 0.0025 | 0.0026 | 0.0032 | 0.0041 | 0.0055 | 0.0071 | 75% |
| K–K | 3.143 | 1 | 0.0058 | 0.0090 | 0.0153 | 0.0221 | 0.0326 | 0.0432 | 53% |
| K–K | 3.143 | 1 | 0.0052 | 0.0066 | 0.0105 | 0.0149 | 0.0218 | 0.0289 | 34% |
| K–K | 3.143 | 1 | 0.0054 | 0.0073 | 0.0118 | 0.0168 | 0.0247 | 0.0327 | 44% |
| K–K | 3.143 | 1 | 0.0053 | 0.0069 | 0.0111 | 0.0158 | 0.0231 | 0.0306 | 31% |
| K–K | 3.930 | 1 | 0.0078 | 0.0153 | 0.0278 | 0.0409 | 0.0608 | 0.0808 | 12% |
| K–K | 3.961 | 1 | 0.0078 | 0.0151 | 0.0274 | 0.0403 | 0.0599 | 0.0796 | 11% |
| K–K | 4.001 | 1 | 0.0079 | 0.0167 | 0.0307 | 0.0452 | 0.0673 | 0.0895 | 27% |
| K–K | 4.012 | 1 | 0.0080 | 0.0168 | 0.0308 | 0.0454 | 0.0676 | 0.0899 | 30% |
| K–Ti | 3.210 | 1 | 0.0047 | 0.0068 | 0.0112 | 0.0161 | 0.0237 | 0.0313 | 46% |
| K–Ti | 3.433 | 1 | 0.0044 | 0.0066 | 0.0110 | 0.0157 | 0.0230 | 0.0305 | 32% |
| K–Ti | 3.479 | 2 | 0.0044 | 0.0072 | 0.0121 | 0.0175 | 0.0257 | 0.0340 | 19% |
| K–Ti | 3.489 | 2 | 0.0040 | 0.0053 | 0.0083 | 0.0117 | 0.0171 | 0.0225 | 30% |
| K–Ti | 3.577 | 2 | 0.0042 | 0.0056 | 0.0090 | 0.0128 | 0.0187 | 0.0246 | 30% |
| K–Ti | 3.581 | 2 | 0.0043 | 0.0058 | 0.0094 | 0.0134 | 0.0196 | 0.0258 | 34% |

Where a shell is narrow, a measurement sees its thermal σ² and the static variance of its lengths added together. By kind, and split at any gap of over 0.2 Å, these are:

| Pair | Contacts in the primitive cell | Mean length (Å) | Static variance (Å²) | Thermal σ² at 20 K (Å²) | At 300 K | Range of lengths (Å) | Range of σ² at 300 K |
| --- | --- | --- | --- | --- | --- | --- | --- |
| Al–N | 31 | 1.886 | 0.0001 | 0.0028 | 0.0032 | 1.869 to 1.907 | 0.0030 to 0.0038 |
| K–N | 12 | 2.977 | 0.0197 | 0.0070 | 0.0232 | 2.742 to 3.148 | 0.0152 to 0.0492 |
| Ti–N | 31 | 2.062 | 0.0193 | 0.0040 | 0.0078 | 1.860 to 2.304 | 0.0023 to 0.0173 |
| Al–S | 1 | 2.261 | 0.0000 | 0.0029 | 0.0055 | 2.261 to 2.261 | 0.0055 to 0.0055 |
| K–Al from 3.13 Å | 2 | 3.215 | 0.0071 | 0.0051 | 0.0192 | 3.131 to 3.300 | 0.0135 to 0.0249 |
| K–Al from 3.61 Å | 4 | 3.620 | 0.0001 | 0.0053 | 0.0196 | 3.612 to 3.629 | 0.0195 to 0.0196 |
| K–S | 12 | 3.067 | 0.0016 | 0.0051 | 0.0162 | 2.988 to 3.105 | 0.0109 to 0.0196 |
| Ti–S | 1 | 2.330 | 0.0000 | 0.0025 | 0.0041 | 2.330 to 2.330 | 0.0041 to 0.0041 |
| K–K from 3.14 Å | 4 | 3.143 | 0.0000 | 0.0054 | 0.0174 | 3.143 to 3.143 | 0.0149 to 0.0221 |
| K–K from 3.93 Å | 4 | 3.976 | 0.0011 | 0.0079 | 0.0430 | 3.930 to 4.012 | 0.0403 to 0.0454 |
| K–Ti from 3.21 Å | 1 | 3.210 | 0.0000 | 0.0047 | 0.0161 | 3.210 to 3.210 | 0.0161 to 0.0161 |
| K–Ti from 3.43 Å | 9 | 3.521 | 0.0030 | 0.0042 | 0.0140 | 3.433 to 3.581 | 0.0117 to 0.0175 |

### Pair distribution

Every pair within 13.5 Å adds a Gaussian of variance σ² at its distance. With ρᵢⱼ(r) the pairs of two elements per Å and per atom, each counted from both of its atoms, ρ the atoms per Å³ and w an element's weight, G(r) = Σ wᵢ·wⱼ·ρᵢⱼ(r)/(⟨w⟩²·r) − 4πr·ρ. Here ρ = 1/13.745. For X-rays w is taken as the atomic number, and for neutrons it is the natural element's scattering length in pymatgen's table. That length is negative for Ti, whose pairs with the other elements give negative peaks. At 300 K, in 1/Å²:

| r (Å) | X-rays | neutrons |
| --- | --- | --- |
| 1.20 | −1.10 | −1.10 |
| 1.30 | −1.19 | −1.19 |
| 1.40 | −1.28 | −1.28 |
| 1.50 | −1.37 | −1.37 |
| 1.60 | −1.46 | −1.46 |
| 1.70 | −1.53 | −1.52 |
| 1.80 | 0.02 | 0.58 |
| 1.90 | 3.93 | 3.44 |
| 2.00 | 0.66 | −3.51 |
| 2.10 | −0.61 | −3.70 |
| 2.20 | −0.85 | −3.36 |
| 2.30 | −0.94 | −3.11 |
| 2.40 | −1.66 | −2.66 |
| 2.50 | −2.18 | −2.34 |
| 2.60 | −2.28 | −2.20 |
| 2.70 | −2.17 | −1.28 |
| 2.80 | −1.72 | 1.71 |
| 2.90 | −0.60 | 3.31 |
| 3.00 | 5.21 | 14.24 |
| 3.10 | 10.66 | 22.71 |
| 3.20 | 4.53 | 7.02 |
| 3.30 | 0.43 | −1.81 |
| 3.40 | −0.20 | −2.95 |
| 3.50 | 0.49 | −1.53 |
| 3.60 | 2.06 | 0.63 |
| 3.70 | 0.86 | −1.45 |
| 3.80 | −1.19 | −4.55 |
| 3.90 | −2.05 | −4.60 |
| 4.00 | −2.75 | −3.59 |
| 4.10 | −3.00 | −1.84 |
| 4.20 | −2.49 | 0.42 |
| 4.30 | −0.90 | 3.47 |
| 4.40 | 0.40 | 4.68 |
| 4.50 | −0.67 | −0.62 |
| 4.60 | −0.67 | −3.70 |
| 4.70 | 1.55 | −2.27 |
| 4.80 | 1.26 | −3.07 |
| 4.90 | −1.11 | −4.55 |
| 5.00 | −2.02 | −3.82 |
| 5.10 | −1.91 | −1.15 |
| 5.20 | 0.09 | 5.68 |
| 5.30 | 3.60 | 13.15 |
| 5.40 | 4.33 | 11.32 |
| 5.50 | 1.84 | 2.60 |
| 5.60 | 0.60 | 0.33 |
| 5.70 | −0.03 | 0.41 |
| 5.80 | −0.90 | 0.99 |
| 5.90 | −0.92 | 1.63 |
| 6.00 | −1.41 | −0.63 |
| 6.10 | 0.04 | 1.98 |
| 6.20 | 1.08 | 2.09 |
| 6.30 | 1.57 | 0.00 |
| 6.40 | 1.61 | −1.27 |
| 6.50 | 1.16 | −2.28 |
| 6.60 | −0.34 | −3.02 |
| 6.70 | −1.54 | −1.68 |
| 6.80 | −1.24 | 0.97 |
| 6.90 | −0.47 | 2.29 |
| 7.00 | 0.07 | 0.53 |
| 7.10 | −0.22 | −2.46 |
| 7.20 | −0.29 | −2.05 |
| 7.30 | −0.45 | 0.16 |
| 7.40 | −1.21 | 0.67 |
| 7.50 | −1.58 | −0.38 |
| 7.60 | −0.57 | −0.79 |
| 7.70 | −0.13 | −0.45 |
| 7.80 | −1.07 | 0.38 |
| 7.90 | −1.10 | 2.21 |
| 8.00 | 0.62 | 5.89 |

### Kinetic energies and isotopes

An atom's kinetic energy K is half of its share of every mode's energy, and its mean force constant is its mass times its mean square angular frequency. K exceeds the classical 3kT/2 by an amount that, when hot, goes as the force constant over the mass, so among one element's sites the stiffest draws the heavy isotopes most. Modes too soft to count elsewhere are given their classical energy here. For a nominal isotope one unit heavier than the element's mean mass m, whether or not it has one, ln β = (K/kT − 3/2)/(m + 1), to first order in the mass. For the first site below at 300 K that is (56.915/25.852 − 1.5)/(14.01 + 1) = 46.75×10⁻³. Between two phases at equilibrium the difference of their 1000 ln β is the vibrational part of the fractionation, per thousand. In the heaviest elements the nucleus's size matters more.

| Element | Atoms | Nearest neighbour (Å) | K at 20 K (meV) | K at 300 K | K at 600 K | Force constant (N/m) | 1000 ln β at 300 K | At 600 K |
| --- | --- | --- | --- | --- | --- | --- | --- | --- |
| N | 1 | 1.961 | 46.936 | 56.915 | 87.396 | 225 | 46.75 | 12.68 |
| N | 1 | 2.060 | 43.831 | 54.899 | 86.248 | 199 | 41.55 | 11.20 |
| N | 1 | 1.874 | 49.056 | 58.574 | 88.429 | 250 | 51.03 | 14.01 |
| N | 1 | 1.875 | 58.672 | 65.824 | 92.751 | 353 | 69.71 | 19.58 |
| N | 1 | 1.869 | 58.777 | 65.925 | 92.823 | 355 | 69.97 | 19.68 |
| N | 1 | 1.888 | 57.069 | 64.570 | 91.979 | 335 | 66.48 | 18.59 |
| N | 1 | 1.873 | 51.675 | 61.489 | 90.316 | 297 | 58.54 | 16.45 |
| N | 1 | 1.871 | 49.784 | 60.311 | 89.630 | 281 | 55.50 | 15.56 |
| N | 1 | 1.975 | 46.679 | 56.662 | 87.240 | 222 | 46.10 | 12.48 |
| N | 1 | 2.069 | 43.678 | 54.758 | 86.161 | 196 | 41.19 | 11.09 |
| N | 1 | 1.873 | 49.276 | 58.723 | 88.515 | 252 | 51.41 | 14.12 |
| N | 1 | 1.874 | 58.730 | 65.871 | 92.781 | 354 | 69.83 | 19.62 |
| N | 1 | 1.879 | 58.578 | 65.752 | 92.712 | 352 | 69.53 | 19.53 |
| N | 1 | 1.873 | 58.230 | 65.510 | 92.560 | 349 | 68.90 | 19.34 |
| N | 1 | 1.860 | 52.287 | 61.723 | 90.428 | 299 | 59.14 | 16.59 |
| N | 1 | 1.899 | 47.904 | 58.986 | 88.820 | 261 | 52.09 | 14.52 |
| Al | 1 | 1.874 | 39.911 | 52.959 | 85.242 | 339 | 19.60 | 5.31 |
| Al | 1 | 1.875 | 40.927 | 53.636 | 85.635 | 357 | 20.54 | 5.58 |
| Al | 1 | 1.869 | 40.670 | 53.496 | 85.557 | 354 | 20.35 | 5.53 |
| Al | 1 | 1.873 | 39.970 | 53.003 | 85.268 | 340 | 19.67 | 5.33 |
| Al | 1 | 1.874 | 41.028 | 53.705 | 85.676 | 359 | 20.64 | 5.61 |
| Al | 1 | 1.879 | 40.643 | 53.471 | 85.539 | 353 | 20.31 | 5.52 |
| Al | 1 | 1.873 | 39.329 | 52.792 | 85.153 | 335 | 19.37 | 5.25 |
| Al | 1 | 1.888 | 35.875 | 50.526 | 83.834 | 275 | 16.24 | 4.34 |
| S | 1 | 2.330 | 20.694 | 43.016 | 79.737 | 112 | 4.96 | 1.28 |
| S | 1 | 2.261 | 20.678 | 43.053 | 79.754 | 112 | 5.00 | 1.29 |
| K | 1 | 3.081 | 13.009 | 40.393 | 78.372 | 51 | 1.56 | 0.39 |
| K | 1 | 2.904 | 11.679 | 40.249 | 78.300 | 46 | 1.42 | 0.36 |
| K | 1 | 2.742 | 12.751 | 40.417 | 78.385 | 52 | 1.58 | 0.40 |
| K | 1 | 3.032 | 13.778 | 40.554 | 78.453 | 56 | 1.71 | 0.43 |
| Ti | 1 | 1.961 | 24.782 | 44.991 | 80.820 | 252 | 4.92 | 1.29 |
| Ti | 1 | 2.013 | 22.321 | 44.061 | 80.315 | 213 | 4.18 | 1.09 |
| Ti | 1 | 1.860 | 34.187 | 50.512 | 83.971 | 504 | 9.29 | 2.54 |
| Ti | 1 | 1.871 | 31.483 | 48.728 | 82.910 | 418 | 7.88 | 2.12 |
| Ti | 1 | 1.966 | 25.149 | 45.132 | 80.892 | 258 | 5.03 | 1.32 |
| Ti | 1 | 2.021 | 22.012 | 43.952 | 80.257 | 208 | 4.10 | 1.07 |

## Limits

As a test, six supercells were drawn from the harmonic phonons' own distribution of displacements, with zero-point motion. This is the rms force that the harmonic constants miss in them, as a share of the whole, at the first of 100, 300 and 600 K where it passes 40%. The test's supercell is smaller than the phonons', and has harmonic constants of its own. A large share need not shift an element's mean frequency much.

| T (K) | All atoms of ordering F3-1 | N | Al | S | K | Ti |
| --- | --- | --- | --- | --- | --- | --- |
| 600 | 39% | 37% | 23% | 30% | 37% | 54% |

| T (K) | All atoms of ordering F3-4 | N | Al | S | K | Ti |
| --- | --- | --- | --- | --- | --- | --- |
| 600 | 39% | 38% | 25% | 30% | 36% | 51% |

The motion is harmonic, so the peaks are symmetric. These values have no error bar of their own. With the force constants interpolated between the supercell's own wave vectors, ordering F3-1 has imaginary modes down to 2.50i THz, which are left out of any sum that meets them. At q = (−2/13, −5/13, 3/13) in the conventional cell's reciprocal axes, interpolation gives 2.50i THz, and a supercell that holds that wave vector gives 2.27i THz. So the structure may distort when cold, and values that hang on the lowest modes are unsure. With the force constants interpolated between the supercell's own wave vectors, ordering F3-4 has imaginary modes down to 3.53i THz, which are left out of any sum that meets them. At q = (1/6, −3/8, −1/4) in the conventional cell's reciprocal axes, interpolation gives 3.53i THz, and a supercell that holds that wave vector gives 3.33i THz. So the structure may distort when cold, and values that hang on the lowest modes are unsure. For Ti in ordering F3-1 54% of the rms force isn't harmonic at 600 K, so that element's motion is rough from there. For Ti in ordering F3-4 51% of the rms force isn't harmonic at 600 K, so that element's motion is rough from there. No separate long-range electric term is added to the phonons, so the splitting of longitudinal from transverse optical modes is missing at Γ and rough near it.
